# Optical properties: AcV9Sn2, polymorph F1 (part 2 of 2)

Calculated with VASP (r²SCAN+rVV10).

AcV9Sn2 is treated as an alloy, with no charges.

## Ordering F1-2 (P-3m1)

Its density was then held while many empty bands were found on other meshes. ε₂ is the sum of the squared dipoles of all the vertical transitions at each energy, broadened by Gaussians of 0.2 eV, and ε₁ follows from it by the Kramers–Kronig relation. This treats electrons and holes as independent, so it has no excitons, no local fields and no transitions that need a phonon. These are the optical run's main settings.

```
ENCUT = 600
NBANDS = 427
ISMEAR = 0
SIGMA = 0.2
ISPIN = 2
METAGGA = R2SCAN
LUSE_VDW = True
BPARAM = 11.95
CPARAM = 0.0093
ICHARG = 11
LOPTICS = True
OMEGAMAX = 120
NEDOS = 12001
CSHIFT = 0.01
```

### Convergence

Bands cross the Fermi level, so there is no gap, and the free electrons screen light with a plasma energy ωp, which their velocities at the Fermi level set. A run is complete up to its top band's lowest level, measured from the Fermi level, and VASP rounds the number of bands up to suit its processors.

On the 4×4×2 mesh VASP gives this tensor of ωp², in eV²:

```
 plasma frequency squared (from intraband transitions)
       2.124      -0.000       0.000
      -0.000       2.124      -0.000
       0.000      -0.000       0.631
```

On the 5×5×2 mesh VASP gives this tensor of ωp², in eV²:

```
 plasma frequency squared (from intraband transitions)
       4.380      -0.000       0.000
      -0.000       4.380       0.000
       0.000      -0.000       0.720
```

On the 6×6×2 mesh VASP gives this tensor of ωp², in eV²:

```
 plasma frequency squared (from intraband transitions)
       4.151      -0.000       0.000
      -0.000       4.151      -0.000
       0.000      -0.000       0.572
```

| Mesh | Distinct points | Bands | Complete to (eV) | ωp² along x (eV²) | Along y | Along z |
| --- | --- | --- | --- | --- | --- | --- |
| 4×4×2 | 8 | 432 | 13.83 | 2.12 | 2.12 | 0.63 |
| 5×5×2 | 10 | 432 | 13.74 | 4.38 | 4.38 | 0.72 |
| 6×6×2 | 14 | 432 | 13.84 | 4.15 | 4.15 | 0.57 |

A metal's sums are rough, so the meshes are averaged. The free electrons add −ωp² / (ω (ω + iγ)) to the tensor, with an assumed damping γ of 0.1 eV. VASP's mean ωp² is 2.581 eV², whose root is 1.61 eV.

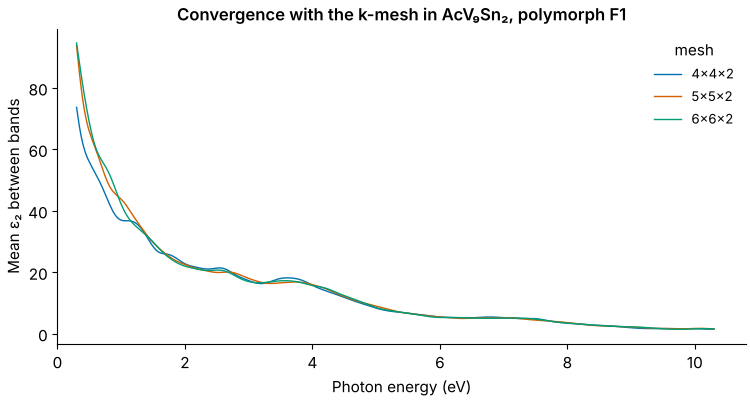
Ordering F1-2 (P-3m1). The mean ε₂ of transitions between bands on each k-mesh, as calculated, with no shift and no further smoothing.

### The spectrum

These are rows of VASP's imaginary part, every 0.1 eV and then every 0.5, on the 6×6×2 mesh, which has only the transitions between bands.

```
  frequency dependent IMAGINARY DIELECTRIC FUNCTION (independent particle, no local field effects) density-density
     E(ev)      X         Y         Z        XY        YZ        ZX
    0.100000   62.653359   62.653359  104.716973   -0.000000   -0.000000    0.000000
    0.200000   87.939397   87.939397  134.062682   -0.000000   -0.000000    0.000000
    0.300000   86.144765   86.144765  111.698412   -0.000000   -0.000000    0.000000
    0.400000   78.521178   78.521178   84.350900   -0.000000   -0.000000    0.000000
    0.500000   70.278312   70.278312   65.616319   -0.000000   -0.000000    0.000000
    0.600000   63.384749   63.384749   54.982962   -0.000000   -0.000000    0.000000
    0.700000   59.750486   59.750486   49.200949   -0.000000   -0.000000    0.000000
    0.800000   56.850706   56.850706   44.194785   -0.000000   -0.000000    0.000000
    0.900000   51.669734   51.669734   39.324623   -0.000000   -0.000000    0.000000
    1.000000   44.935101   44.935101   36.567480   -0.000000   -0.000000   -0.000000
    1.100000   39.158284   39.158284   36.065122   -0.000000   -0.000000   -0.000000
    1.200000   35.492623   35.492623   35.775301   -0.000000    0.000000   -0.000000
    1.300000   33.407225   33.407225   34.358969   -0.000000    0.000000   -0.000000
    1.400000   31.736081   31.736081   32.278502   -0.000000    0.000000   -0.000000
    1.500000   29.625499   29.625499   30.302698   -0.000000    0.000000   -0.000000
    1.600000   27.111783   27.111783   28.573467   -0.000000    0.000000   -0.000000
    1.700000   24.783974   24.783974   27.217970   -0.000000    0.000000   -0.000000
    1.800000   22.920637   22.920637   26.285964   -0.000000    0.000000   -0.000000
    1.900000   21.550352   21.550352   25.408985   -0.000000    0.000000   -0.000000
    2.000000   20.879109   20.879109   24.215527   -0.000000    0.000000   -0.000000
    2.100000   20.882519   20.882519   22.608357   -0.000000    0.000000   -0.000000
    2.200000   21.041033   21.041033   20.936312   -0.000000    0.000000    0.000000
    2.300000   20.945535   20.945535   20.071150   -0.000000    0.000000    0.000000
    2.400000   20.642654   20.642654   20.534954   -0.000000    0.000000    0.000000
    2.500000   20.226124   20.226124   21.729949   -0.000000   -0.000000    0.000000
    2.600000   19.580610   19.580610   22.518956   -0.000000    0.000000   -0.000000
    2.700000   18.672446   18.672446   22.116137   -0.000000    0.000000   -0.000000
    2.800000   17.760258   17.760258   20.612956   -0.000000    0.000000   -0.000000
    2.900000   17.082233   17.082233   18.880990   -0.000000    0.000000   -0.000000
    3.000000   16.689829   16.689829   17.578769   -0.000000    0.000000   -0.000000
    3.100000   16.615880   16.615880   16.707052   -0.000000    0.000000   -0.000000
    3.200000   16.804022   16.804022   16.215441   -0.000000    0.000000   -0.000000
    3.300000   17.061525   17.061525   16.247575   -0.000000    0.000000   -0.000000
    3.400000   17.219600   17.219600   16.713660   -0.000000    0.000000   -0.000000
    3.500000   17.213791   17.213791   17.248679   -0.000000    0.000000   -0.000000
    3.600000   17.076165   17.076165   17.593349   -0.000000    0.000000   -0.000000
    3.700000   16.814475   16.814475   17.678790   -0.000000    0.000000   -0.000000
    3.800000   16.321047   16.321047   17.577130   -0.000000    0.000000   -0.000000
    3.900000   15.553329   15.553329   17.501430   -0.000000    0.000000   -0.000000
    4.000000   14.719416   14.719416   17.640037   -0.000000    0.000000   -0.000000
    4.100000   14.066404   14.066404   17.819955   -0.000000    0.000000   -0.000000
    4.200000   13.549919   13.549919   17.518481   -0.000000    0.000000   -0.000000
    4.300000   12.987191   12.987191   16.452783   -0.000000    0.000000   -0.000000
    4.400000   12.344320   12.344320   15.034785   -0.000000    0.000000   -0.000000
    4.500000   11.629776   11.629776   13.945551   -0.000000   -0.000000   -0.000000
    4.600000   10.815087   10.815087   13.337417   -0.000000   -0.000000    0.000000
    4.700000    9.939918    9.939918   12.819032   -0.000000   -0.000000    0.000000
    4.800000    9.114843    9.114843   12.031050   -0.000000   -0.000000    0.000000
    4.900000    8.413351    8.413351   10.959648   -0.000000   -0.000000    0.000000
    5.000000    7.841010    7.841010    9.891731   -0.000000   -0.000000    0.000000
    5.100000    7.391157    7.391157    9.122173   -0.000000   -0.000000    0.000000
    5.200000    7.052694    7.052694    8.651563   -0.000000   -0.000000    0.000000
    5.300000    6.780165    6.780165    8.269622   -0.000000   -0.000000    0.000000
    5.400000    6.528981    6.528981    7.854754   -0.000000    0.000000   -0.000000
    5.500000    6.289777    6.289777    7.425895   -0.000000    0.000000   -0.000000
    5.600000    6.044744    6.044744    6.984372   -0.000000    0.000000   -0.000000
    5.700000    5.766092    5.766092    6.506132   -0.000000    0.000000    0.000000
    5.800000    5.471823    5.471823    6.060450   -0.000000    0.000000    0.000000
    5.900000    5.223744    5.223744    5.784635   -0.000000    0.000000    0.000000
    6.000000    5.076278    5.076278    5.724437   -0.000000    0.000000    0.000000
    6.100000    5.018867    5.018867    5.772031   -0.000000    0.000000    0.000000
    6.200000    4.987691    4.987691    5.798874   -0.000000    0.000000    0.000000
    6.300000    4.952089    4.952089    5.773255   -0.000000   -0.000000    0.000000
    6.400000    4.920487    4.920487    5.718231   -0.000000   -0.000000   -0.000000
    6.500000    4.885532    4.885532    5.640579   -0.000000    0.000000   -0.000000
    6.600000    4.846359    4.846359    5.531213   -0.000000    0.000000   -0.000000
    6.700000    4.832244    4.832244    5.409109   -0.000000    0.000000   -0.000000
    6.800000    4.862582    4.862582    5.327061   -0.000000   -0.000000    0.000000
    6.900000    4.915354    4.915354    5.322051   -0.000000   -0.000000    0.000000
    7.000000    4.943662    4.943662    5.400457   -0.000000   -0.000000    0.000000
    7.100000    4.920977    4.920977    5.530868   -0.000000   -0.000000    0.000000
    7.200000    4.867095    4.867095    5.626322   -0.000000   -0.000000    0.000000
    7.300000    4.810496    4.810496    5.595235   -0.000000   -0.000000    0.000000
    7.400000    4.728611    4.728611    5.414913   -0.000000   -0.000000    0.000000
    7.500000    4.567105    4.567105    5.133593   -0.000000    0.000000    0.000000
    7.600000    4.317245    4.317245    4.815878   -0.000000    0.000000    0.000000
    7.700000    4.032495    4.032495    4.494437   -0.000000    0.000000   -0.000000
    7.800000    3.756073    3.756073    4.186469   -0.000000    0.000000   -0.000000
    7.900000    3.488176    3.488176    3.943347   -0.000000    0.000000   -0.000000
    8.000000    3.236270    3.236270    3.812665   -0.000000    0.000000   -0.000000
    8.100000    3.024674    3.024674    3.745011   -0.000000    0.000000   -0.000000
    8.200000    2.858693    2.858693    3.637331   -0.000000    0.000000   -0.000000
    8.300000    2.722354    2.722354    3.458001   -0.000000    0.000000   -0.000000
    8.400000    2.604983    2.604983    3.229167   -0.000000    0.000000   -0.000000
    8.500000    2.512745    2.512745    2.964301   -0.000000    0.000000    0.000000
    8.600000    2.445563    2.445563    2.718425   -0.000000    0.000000    0.000000
    8.700000    2.382509    2.382509    2.562477   -0.000000   -0.000000    0.000000
    8.800000    2.315908    2.315908    2.475275   -0.000000   -0.000000    0.000000
    8.900000    2.276216    2.276216    2.372583   -0.000000   -0.000000   -0.000000
    9.000000    2.277193    2.277193    2.212329   -0.000000   -0.000000   -0.000000
    9.100000    2.262688    2.262688    2.029808   -0.000000   -0.000000   -0.000000
    9.200000    2.163483    2.163483    1.881779   -0.000000   -0.000000    0.000000
    9.300000    1.981452    1.981452    1.773059   -0.000000   -0.000000    0.000000
    9.400000    1.783290    1.783290    1.672566   -0.000000    0.000000    0.000000
    9.500000    1.629034    1.629034    1.566823   -0.000000    0.000000   -0.000000
    9.600000    1.534957    1.534957    1.461207   -0.000000    0.000000   -0.000000
    9.700000    1.508197    1.508197    1.360318   -0.000000    0.000000   -0.000000
    9.800000    1.562437    1.562437    1.279558   -0.000000    0.000000    0.000000
    9.900000    1.682140    1.682140    1.248462   -0.000000   -0.000000    0.000000
   10.000000    1.806106    1.806106    1.261908   -0.000000    0.000000   -0.000000
   10.100000    1.858562    1.858562    1.278312   -0.000000    0.000000   -0.000000
   10.200000    1.816244    1.816244    1.283588   -0.000000   -0.000000    0.000000
   10.300000    1.741486    1.741486    1.289264   -0.000000   -0.000000    0.000000
   10.500000    1.602075    1.602075    1.292003   -0.000000   -0.000000    0.000000
   11.000000    1.765762    1.765762    1.050166   -0.000000   -0.000000    0.000000
   11.500000    1.316052    1.316052    1.048932   -0.000000   -0.000000    0.000000
   12.000000    1.467001    1.467001    1.053810   -0.000000   -0.000000   -0.000000
   12.500000    1.162325    1.162325    0.962767   -0.000000   -0.000000    0.000000
   13.000000    1.006589    1.006589    1.004416   -0.000000    0.000000   -0.000000
   13.500000    0.924388    0.924388    0.927276   -0.000000   -0.000000    0.000000
```

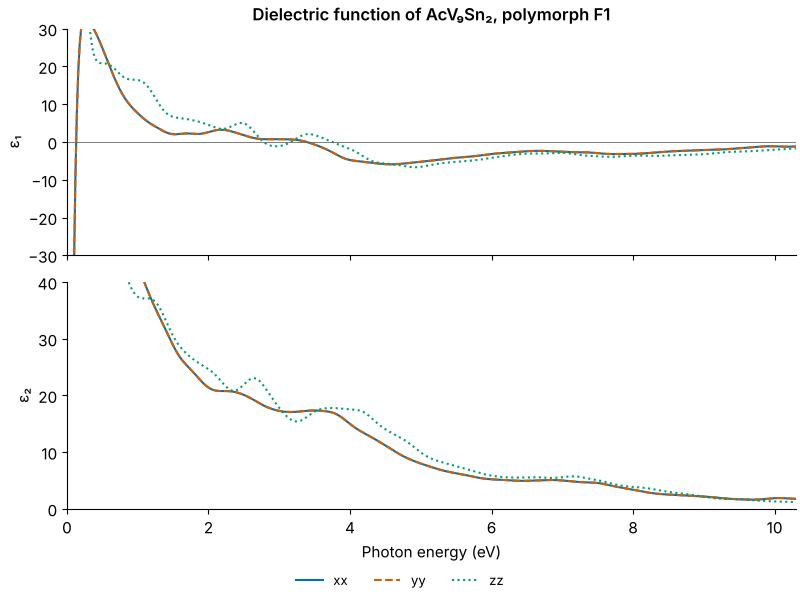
Ordering F1-2 (P-3m1). The real (top) and imaginary (bottom) diagonal parts of the dielectric tensor from independent transitions in r²SCAN+rVV10, with the free electrons' term. It is drawn from 0.1 eV, with the scales cut.

The table gives the tensor that results, in the axes above, each value as a mean over 0.02 eV. The complex index is n + ik = √ε, the absorption coefficient is α = 4πk/λ, and the reflectance face on is |(√ε − 1)/(√ε + 1)|². In the table n, k and α are those of the mean of the tensor's diagonal, and R is the mean over its three principal polarisations.

| Energy (eV) | ε₁ xx | ε₁ yy | ε₁ zz | ε₂ xx | ε₂ yy | ε₂ zz | n | k | α (1/µm) | R (%) |
| --- | --- | --- | --- | --- | --- | --- | --- | --- | --- | --- |
| 0.2 | 29.85 | 29.85 | 82.70 | 117.66 | 117.66 | 137.80 | 9.502 | 6.544 | 13.27 | 75.4 |
| 0.3 | 32.42 | 32.42 | 35.29 | 91.28 | 91.28 | 105.39 | 8.216 | 5.842 | 17.76 | 72.4 |
| 0.4 | 29.12 | 29.12 | 22.13 | 76.99 | 76.99 | 75.36 | 7.341 | 5.207 | 21.11 | 69.6 |
| 0.5 | 24.90 | 24.90 | 20.83 | 68.58 | 68.58 | 59.31 | 6.824 | 4.798 | 24.32 | 67.6 |
| 0.6 | 20.16 | 20.16 | 20.41 | 62.34 | 62.34 | 51.52 | 6.418 | 4.576 | 27.83 | 66.1 |
| 0.7 | 15.74 | 15.74 | 18.87 | 56.81 | 56.81 | 46.76 | 6.034 | 4.430 | 31.43 | 65.0 |
| 0.8 | 12.13 | 12.13 | 17.19 | 51.62 | 51.62 | 42.60 | 5.672 | 4.285 | 34.74 | 63.9 |
| 0.9 | 9.56 | 9.56 | 16.53 | 46.97 | 46.97 | 39.18 | 5.377 | 4.127 | 37.64 | 62.7 |
| 1.0 | 7.62 | 7.62 | 16.40 | 43.12 | 43.12 | 37.42 | 5.153 | 4.000 | 40.54 | 61.8 |
| 1.1 | 5.95 | 5.95 | 15.48 | 39.77 | 39.77 | 37.12 | 4.953 | 3.925 | 43.76 | 61.2 |
| 1.2 | 4.62 | 4.62 | 13.15 | 36.72 | 36.72 | 36.97 | 4.745 | 3.879 | 47.17 | 60.7 |
| 1.3 | 3.54 | 3.54 | 10.08 | 34.05 | 34.05 | 35.67 | 4.515 | 3.830 | 50.46 | 60.1 |
| 1.4 | 2.55 | 2.55 | 7.70 | 31.46 | 31.46 | 33.13 | 4.276 | 3.744 | 53.12 | 59.2 |
| 1.5 | 2.05 | 2.05 | 6.65 | 28.84 | 28.84 | 30.49 | 4.074 | 3.607 | 54.84 | 58.0 |
| 1.6 | 2.14 | 2.14 | 6.32 | 26.69 | 26.69 | 28.56 | 3.942 | 3.465 | 56.19 | 56.8 |
| 1.7 | 2.25 | 2.25 | 6.04 | 25.21 | 25.21 | 27.26 | 3.850 | 3.363 | 57.94 | 55.9 |
| 1.8 | 2.14 | 2.14 | 5.65 | 23.88 | 23.88 | 26.26 | 3.755 | 3.285 | 59.94 | 55.1 |
| 1.9 | 2.19 | 2.19 | 5.17 | 22.49 | 22.49 | 25.42 | 3.665 | 3.201 | 61.65 | 54.3 |
| 2.0 | 2.61 | 2.61 | 4.53 | 21.38 | 21.38 | 24.63 | 3.602 | 3.118 | 63.21 | 53.4 |
| 2.1 | 3.09 | 3.09 | 3.80 | 20.86 | 20.86 | 23.59 | 3.560 | 3.058 | 65.08 | 52.7 |
| 2.2 | 3.23 | 3.23 | 3.45 | 20.77 | 20.77 | 22.20 | 3.522 | 3.017 | 67.27 | 52.3 |
| 2.3 | 2.93 | 2.93 | 3.93 | 20.74 | 20.74 | 21.03 | 3.489 | 2.986 | 69.61 | 52.0 |
| 2.4 | 2.37 | 2.37 | 4.80 | 20.52 | 20.52 | 20.93 | 3.470 | 2.977 | 72.41 | 51.9 |
| 2.5 | 1.76 | 1.76 | 4.91 | 20.09 | 20.09 | 21.92 | 3.443 | 3.006 | 76.18 | 52.2 |
| 2.6 | 1.22 | 1.22 | 3.62 | 19.48 | 19.48 | 22.93 | 3.372 | 3.059 | 80.61 | 52.7 |
| 2.7 | 0.86 | 0.86 | 1.47 | 18.76 | 18.76 | 22.78 | 3.255 | 3.087 | 84.49 | 52.8 |
| 2.8 | 0.73 | 0.73 | -0.29 | 18.09 | 18.09 | 21.36 | 3.128 | 3.065 | 86.99 | 52.6 |
| 2.9 | 0.71 | 0.71 | -1.07 | 17.60 | 17.60 | 19.49 | 3.029 | 3.009 | 88.45 | 52.0 |
| 3.0 | 0.72 | 0.72 | -1.10 | 17.27 | 17.27 | 17.79 | 2.963 | 2.943 | 89.49 | 51.4 |
| 3.1 | 0.72 | 0.72 | -0.59 | 17.10 | 17.10 | 16.38 | 2.928 | 2.879 | 90.46 | 50.7 |
| 3.2 | 0.62 | 0.62 | 0.42 | 17.08 | 17.08 | 15.51 | 2.926 | 2.829 | 91.77 | 50.0 |
| 3.3 | 0.38 | 0.38 | 1.53 | 17.17 | 17.17 | 15.53 | 2.950 | 2.818 | 94.25 | 49.8 |
| 3.4 | -0.06 | -0.06 | 2.08 | 17.30 | 17.30 | 16.28 | 2.969 | 2.857 | 98.45 | 50.4 |
| 3.5 | -0.69 | -0.69 | 1.84 | 17.34 | 17.34 | 17.13 | 2.952 | 2.926 | 103.79 | 51.2 |
| 3.6 | -1.41 | -1.41 | 1.14 | 17.28 | 17.28 | 17.62 | 2.902 | 2.997 | 109.35 | 52.1 |
| 3.7 | -2.26 | -2.26 | 0.36 | 17.13 | 17.13 | 17.77 | 2.829 | 3.065 | 114.93 | 53.1 |
| 3.8 | -3.26 | -3.26 | -0.40 | 16.74 | 16.74 | 17.75 | 2.731 | 3.125 | 120.37 | 54.0 |
| 3.9 | -4.19 | -4.19 | -1.13 | 15.96 | 15.96 | 17.64 | 2.612 | 3.162 | 124.97 | 54.8 |
| 4.0 | -4.78 | -4.78 | -1.86 | 14.96 | 14.96 | 17.54 | 2.497 | 3.169 | 128.46 | 55.4 |
| 4.1 | -5.06 | -5.06 | -2.78 | 14.07 | 14.07 | 17.43 | 2.396 | 3.169 | 131.70 | 55.8 |
| 4.2 | -5.27 | -5.27 | -3.95 | 13.34 | 13.34 | 17.00 | 2.292 | 3.176 | 135.19 | 56.4 |
| 4.3 | -5.51 | -5.51 | -4.97 | 12.65 | 12.65 | 16.05 | 2.174 | 3.170 | 138.17 | 56.9 |
| 4.4 | -5.72 | -5.72 | -5.49 | 11.93 | 11.93 | 14.93 | 2.057 | 3.142 | 140.14 | 57.3 |
| 4.5 | -5.88 | -5.88 | -5.70 | 11.16 | 11.16 | 14.02 | 1.952 | 3.103 | 141.52 | 57.5 |
| 4.6 | -5.91 | -5.91 | -5.90 | 10.37 | 10.37 | 13.31 | 1.856 | 3.058 | 142.58 | 57.7 |
| 4.7 | -5.82 | -5.82 | -6.17 | 9.63 | 9.63 | 12.64 | 1.766 | 3.009 | 143.36 | 57.8 |
| 4.8 | -5.64 | -5.64 | -6.49 | 8.98 | 8.98 | 11.87 | 1.681 | 2.957 | 143.88 | 57.8 |
| 4.9 | -5.43 | -5.43 | -6.69 | 8.44 | 8.44 | 10.92 | 1.598 | 2.898 | 143.95 | 57.8 |
| 5.0 | -5.22 | -5.22 | -6.59 | 7.98 | 7.98 | 9.93 | 1.525 | 2.829 | 143.35 | 57.5 |
| 5.1 | -5.03 | -5.03 | -6.26 | 7.56 | 7.56 | 9.15 | 1.468 | 2.755 | 142.42 | 57.0 |
| 5.2 | -4.83 | -4.83 | -5.90 | 7.16 | 7.16 | 8.61 | 1.423 | 2.686 | 141.56 | 56.4 |
| 5.3 | -4.61 | -4.61 | -5.63 | 6.79 | 6.79 | 8.21 | 1.386 | 2.621 | 140.80 | 55.8 |
| 5.4 | -4.37 | -4.37 | -5.43 | 6.50 | 6.50 | 7.85 | 1.356 | 2.562 | 140.23 | 55.1 |
| 5.5 | -4.18 | -4.18 | -5.26 | 6.26 | 6.26 | 7.50 | 1.329 | 2.511 | 139.99 | 54.6 |
| 5.6 | -4.03 | -4.03 | -5.11 | 6.03 | 6.03 | 7.15 | 1.299 | 2.464 | 139.88 | 54.2 |
| 5.7 | -3.87 | -3.87 | -4.95 | 5.77 | 5.77 | 6.79 | 1.265 | 2.415 | 139.52 | 53.7 |
| 5.8 | -3.67 | -3.67 | -4.76 | 5.51 | 5.51 | 6.42 | 1.233 | 2.357 | 138.58 | 53.1 |
| 5.9 | -3.43 | -3.43 | -4.50 | 5.31 | 5.31 | 6.09 | 1.214 | 2.293 | 137.13 | 52.1 |
| 6.0 | -3.18 | -3.18 | -4.20 | 5.19 | 5.19 | 5.84 | 1.211 | 2.234 | 135.84 | 50.8 |
| 6.1 | -3.00 | -3.00 | -3.92 | 5.13 | 5.13 | 5.67 | 1.214 | 2.187 | 135.22 | 49.8 |
| 6.2 | -2.87 | -2.87 | -3.65 | 5.06 | 5.06 | 5.55 | 1.216 | 2.148 | 134.98 | 48.8 |
| 6.3 | -2.74 | -2.74 | -3.41 | 4.98 | 4.98 | 5.50 | 1.220 | 2.111 | 134.77 | 47.9 |
| 6.4 | -2.59 | -2.59 | -3.22 | 4.92 | 4.92 | 5.50 | 1.232 | 2.077 | 134.76 | 46.9 |
| 6.5 | -2.45 | -2.45 | -3.10 | 4.93 | 4.93 | 5.54 | 1.249 | 2.056 | 135.43 | 46.1 |
| 6.6 | -2.37 | -2.37 | -3.07 | 4.98 | 4.98 | 5.57 | 1.263 | 2.048 | 137.02 | 45.7 |
| 6.7 | -2.36 | -2.36 | -3.07 | 5.04 | 5.04 | 5.53 | 1.269 | 2.050 | 139.20 | 45.6 |
| 6.8 | -2.41 | -2.41 | -3.02 | 5.07 | 5.07 | 5.45 | 1.266 | 2.053 | 141.46 | 45.8 |
| 6.9 | -2.50 | -2.50 | -2.92 | 5.06 | 5.06 | 5.45 | 1.261 | 2.056 | 143.80 | 46.0 |
| 7.0 | -2.60 | -2.60 | -2.88 | 4.99 | 4.99 | 5.56 | 1.254 | 2.066 | 146.56 | 46.3 |
| 7.1 | -2.68 | -2.68 | -3.03 | 4.87 | 4.87 | 5.69 | 1.237 | 2.080 | 149.71 | 47.0 |
| 7.2 | -2.71 | -2.71 | -3.31 | 4.75 | 4.75 | 5.68 | 1.210 | 2.092 | 152.65 | 47.7 |
| 7.3 | -2.73 | -2.73 | -3.56 | 4.67 | 4.67 | 5.50 | 1.179 | 2.097 | 155.16 | 48.3 |
| 7.4 | -2.80 | -2.80 | -3.71 | 4.63 | 4.63 | 5.25 | 1.150 | 2.104 | 157.83 | 49.0 |
| 7.5 | -2.97 | -2.97 | -3.81 | 4.54 | 4.54 | 5.02 | 1.111 | 2.117 | 160.93 | 50.2 |
| 7.6 | -3.13 | -3.13 | -3.91 | 4.33 | 4.33 | 4.75 | 1.054 | 2.121 | 163.41 | 51.6 |
| 7.7 | -3.20 | -3.20 | -3.93 | 4.05 | 4.05 | 4.44 | 0.993 | 2.105 | 164.25 | 52.6 |
| 7.8 | -3.19 | -3.19 | -3.85 | 3.80 | 3.80 | 4.15 | 0.945 | 2.075 | 164.02 | 53.2 |
| 7.9 | -3.18 | -3.18 | -3.72 | 3.58 | 3.58 | 3.95 | 0.906 | 2.045 | 163.75 | 53.6 |
| 8.0 | -3.15 | -3.15 | -3.63 | 3.34 | 3.34 | 3.85 | 0.870 | 2.018 | 163.62 | 54.0 |
| 8.1 | -3.08 | -3.08 | -3.63 | 3.10 | 3.10 | 3.76 | 0.834 | 1.990 | 163.36 | 54.4 |
| 8.2 | -2.96 | -2.96 | -3.67 | 2.88 | 2.88 | 3.62 | 0.798 | 1.958 | 162.75 | 54.8 |
| 8.3 | -2.82 | -2.82 | -3.69 | 2.71 | 2.71 | 3.41 | 0.765 | 1.922 | 161.68 | 54.9 |
| 8.4 | -2.66 | -2.66 | -3.66 | 2.58 | 2.58 | 3.19 | 0.739 | 1.882 | 160.26 | 54.8 |
| 8.5 | -2.53 | -2.53 | -3.59 | 2.50 | 2.50 | 2.98 | 0.721 | 1.844 | 158.88 | 54.4 |
| 8.6 | -2.43 | -2.43 | -3.50 | 2.44 | 2.44 | 2.82 | 0.707 | 1.812 | 157.95 | 54.0 |
| 8.7 | -2.35 | -2.35 | -3.44 | 2.37 | 2.37 | 2.68 | 0.692 | 1.787 | 157.57 | 53.9 |
| 8.8 | -2.29 | -2.29 | -3.39 | 2.29 | 2.29 | 2.51 | 0.671 | 1.762 | 157.17 | 54.1 |
| 8.9 | -2.21 | -2.21 | -3.33 | 2.21 | 2.21 | 2.32 | 0.649 | 1.734 | 156.37 | 54.2 |
| 9.0 | -2.15 | -2.15 | -3.24 | 2.15 | 2.15 | 2.12 | 0.627 | 1.704 | 155.43 | 54.4 |
| 9.1 | -2.10 | -2.10 | -3.09 | 2.06 | 2.06 | 1.93 | 0.604 | 1.672 | 154.25 | 54.7 |
| 9.2 | -2.05 | -2.05 | -2.90 | 1.94 | 1.94 | 1.80 | 0.580 | 1.634 | 152.33 | 54.8 |
| 9.3 | -1.95 | -1.95 | -2.72 | 1.82 | 1.82 | 1.74 | 0.564 | 1.589 | 149.74 | 54.3 |
| 9.4 | -1.81 | -1.81 | -2.60 | 1.72 | 1.72 | 1.73 | 0.558 | 1.545 | 147.17 | 53.3 |
| 9.5 | -1.67 | -1.67 | -2.54 | 1.66 | 1.66 | 1.70 | 0.556 | 1.507 | 145.11 | 52.2 |
| 9.6 | -1.54 | -1.54 | -2.49 | 1.62 | 1.62 | 1.62 | 0.551 | 1.470 | 143.07 | 51.2 |
| 9.7 | -1.39 | -1.39 | -2.42 | 1.60 | 1.60 | 1.50 | 0.550 | 1.427 | 140.26 | 49.8 |
| 9.8 | -1.23 | -1.23 | -2.30 | 1.65 | 1.65 | 1.39 | 0.566 | 1.382 | 137.30 | 47.7 |
| 9.9 | -1.14 | -1.14 | -2.17 | 1.76 | 1.76 | 1.33 | 0.596 | 1.356 | 136.08 | 45.8 |
| 10.0 | -1.15 | -1.15 | -2.06 | 1.86 | 1.86 | 1.29 | 0.617 | 1.355 | 137.33 | 45.2 |
| 10.1 | -1.23 | -1.23 | -1.96 | 1.88 | 1.88 | 1.24 | 0.613 | 1.359 | 139.10 | 45.7 |
| 10.2 | -1.25 | -1.25 | -1.85 | 1.80 | 1.80 | 1.20 | 0.596 | 1.344 | 138.91 | 46.0 |
| 10.5 | -1.12 | -1.12 | -1.54 | 1.79 | 1.79 | 1.21 | 0.622 | 1.283 | 136.55 | 42.7 |
| 11.0 | -1.23 | -1.23 | -1.37 | 1.60 | 1.60 | 1.08 | 0.565 | 1.263 | 140.84 | 44.8 |
| 11.5 | -0.94 | -0.94 | -1.10 | 1.20 | 1.20 | 1.01 | 0.508 | 1.119 | 130.38 | 42.5 |
| 12.0 | -0.68 | -0.68 | -0.85 | 1.34 | 1.34 | 1.03 | 0.592 | 1.043 | 126.85 | 35.1 |
| 12.5 | -0.68 | -0.68 | -0.72 | 1.31 | 1.31 | 1.00 | 0.590 | 1.020 | 129.18 | 34.2 |
| 13.0 | -0.66 | -0.66 | -0.67 | 1.20 | 1.20 | 1.03 | 0.573 | 0.995 | 131.11 | 33.9 |
| 13.5 | -0.59 | -0.59 | -0.61 | 0.95 | 0.95 | 0.93 | 0.510 | 0.926 | 126.74 | 35.0 |

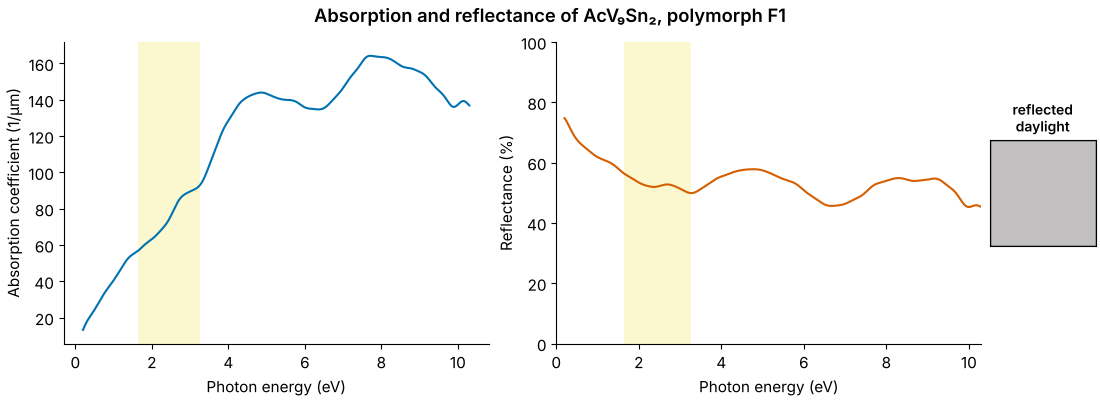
Ordering F1-2 (P-3m1). The absorption coefficient of the mean permittivity (left), and the reflectance face on as a mean over polarisations, smoothed by 0.05 eV (middle). Yellow marks the visible range. The square is the colour of reflected daylight.

Reflected daylight has the CIELAB coordinates L* 78, a* 1, b* 0, which is light grey.

### Energy loss and films

A fast electron loses energy in proportion to −Im(1/ε), which peaks at a plasmon, where ε₁ passes through zero. A peak at which ε₁ stays far from zero comes from transitions between bands, and the main plasmon can lie above the range shown. Local fields, which are left out, move such peaks. The curve is highest near the end of its range, and isn't reliable there, since local fields can damp such a rise strongly and the calculated bands are running out.

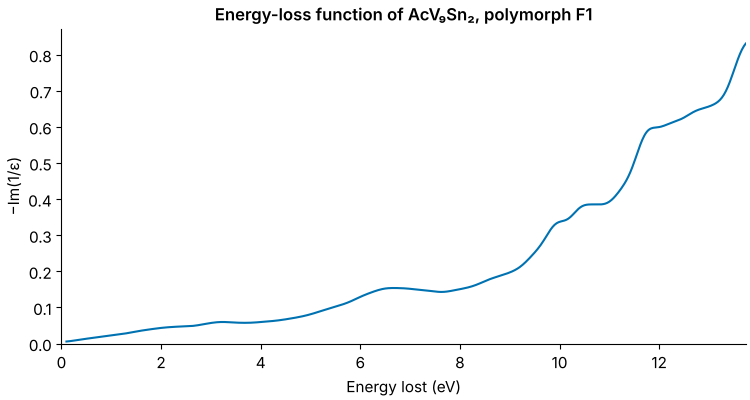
Ordering F1-2 (P-3m1). The loss function of the mean permittivity, as fast electrons would see it at small angles, smoothed by 0.1 eV.

A free-standing film of thickness d passes the share |(1 − r²) e^(iδ) / (1 − r² e^(2iδ))|² of the light, with r = (√ε − 1)/(√ε + 1) and δ = 2π √ε d/λ. The table gives it in %, for the mean permittivity.

| Wavelength (nm) | 5 nm | 20 nm | 50 nm |
| --- | --- | --- | --- |
| 193 | 46.8 | 6.8 | 0.1 |
| 248 | 38.0 | 4.3 | 0.1 |
| 355 | 32.1 | 5.3 | 0.3 |
| 405 | 36.2 | 6.9 | 0.5 |
| 486 | 35.9 | 7.2 | 0.8 |
| 589 | 40.0 | 9.1 | 1.5 |
| 656 | 40.8 | 9.4 | 1.7 |
| 1064 | 41.3 | 9.7 | 2.3 |
| 1550 | 44.6 | 11.2 | 3.0 |
| 2500 | 49.6 | 13.8 | 3.9 |

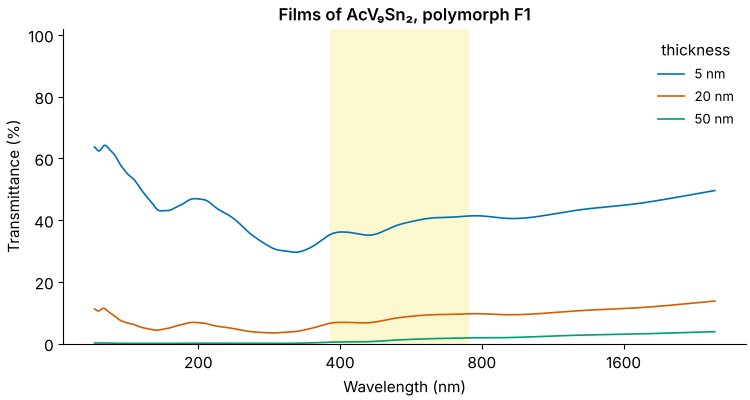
Ordering F1-2 (P-3m1). The transmittance of free-standing films of fine grains. Yellow marks the visible range.

### Error bars

Each value was found again on each mesh alone. Its error bar is their standard deviation. The meshes are close to each other, and all have the same count along a₃, so that covers only part of the sampling's error, and not the smearing, the functional or the assumed damping.

|  | Value | 4×4×2 | 5×5×2 | 6×6×2 | ± |
| --- | --- | --- | --- | --- | --- |
| Plasma energy of the free electrons, as a root mean square (eV) | 1.61 | 1.28 | 1.78 | 1.72 | 0.27 |
| Least principal plasma energy (eV) | 0.80 | 0.79 | 0.85 | 0.76 | 0.05 |
| Greatest principal plasma energy (eV) | 1.88 | 1.46 | 2.09 | 2.04 | 0.35 |
| Reflectance at 193 nm (%) | 46.7 | 45.9 | 46.9 | 47.3 | 0.7 |
| Reflectance at 450 nm (%) | 52.7 | 52.8 | 52.6 | 52.9 | 0.1 |
| Reflectance at 589 nm (%) | 52.7 | 52.4 | 53.2 | 52.6 | 0.4 |
| Reflectance at 1550 nm (%) | 63.9 | 61.6 | 64.4 | 65.5 | 2.0 |

## Means over the orderings

The weights are scaled to add to one: 0.865 and 0.135. The spread is the weighted standard deviation, and the error bar is the weighted mean of the orderings' own.

|  | F1-1 (P-3m1) | F1-2 (P-3m1) | Weighted mean | Spread |
| --- | --- | --- | --- | --- |
| Plasma energy of the free electrons, as a root mean square (eV) | 1.82 | 1.61 | 1.79 | 0.07 |
| Least principal plasma energy (eV) | 1.35 | 0.80 | 1.27 | 0.19 |
| Greatest principal plasma energy (eV) | 2.02 | 1.88 | 2.00 | 0.05 |
| Plasma edge along x, where ε₁ first rises through zero (eV) | 0.15 | 0.13 | 0.15 | 0.01 |
| Plasma edge along y, where ε₁ first rises through zero (eV) | 0.15 | 0.13 | 0.15 | 0.01 |
| Reflectance at 193 nm (%) | 45.6 | 46.7 | 45.7 ± 0.1 | 0.4 |
| Reflectance at 450 nm (%) | 51.9 | 52.7 | 52.0 ± 0.1 | 0.3 |
| Reflectance at 589 nm (%) | 52.8 | 52.7 | 52.8 ± 0.1 | 0.0 |
| Reflectance at 1550 nm (%) | 64.0 | 63.9 | 64.0 ± 0.3 | 0.1 |

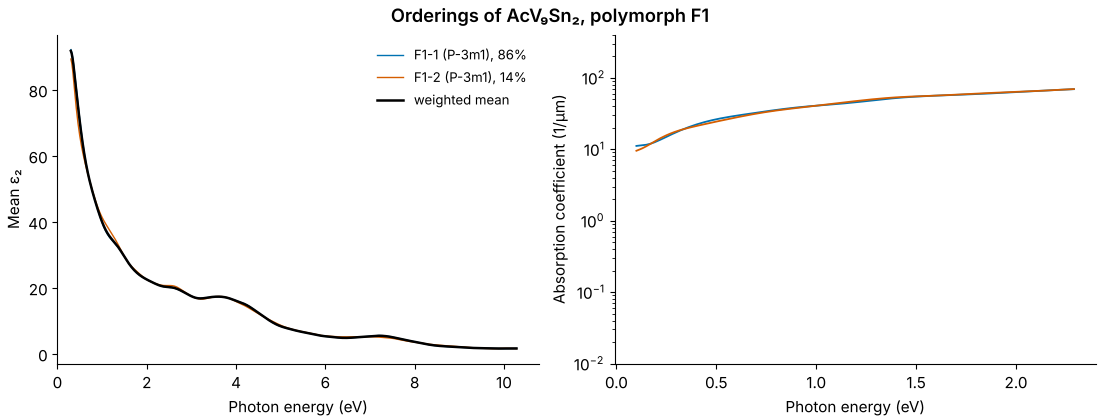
The mean ε₂ of each ordering, with the weight that it stands for at 300 K, and their weighted mean, smoothed by 0.05 eV (left), and each one's absorption near its edge (right). Any shift is each ordering's own.

## Limits

The means and the spread mix two methods: the principal plasma energies are BoltzTraP2's in F1-1 (P-3m1) (1.348, 2.017 and 2.017 eV, from a separate interpolation of the bands), and VASP's rougher ones in F1-2 (P-3m1).

The filling is smeared by 0.2 eV, which lowers the plasma energy of a band not much wider than that. The error bars don't cover it.

Along an axis with only two k-points symmetry can cancel the velocity, so VASP's plasma energy along it is probably too low, and a value near zero isn't a result.

n, k, α, the loss function and the films use the plain mean of ε, which is rough wherever ε₁ has unlike signs along the axes.
